# Powder patterns and thermal motion: La2GaCu10Si5Sb6, polymorph F1

DFT here is VASP in r²SCAN+rVV10.

La2GaCu10Si5Sb6 is treated as an alloy, with no charges.

The phonons here are calculated in the learned interatomic potential that was used for the structure search.

A powder pattern is how a laboratory would recognise the phase. The lines' places follow from the cell by Bragg's law, λ = 2d sin θ, and their strengths from the structure factor F = Σ f·exp(−2π² g·U·g)·exp(2πi g·r), summed over the atoms. Here g is the reciprocal vector of length 1/d, r an atom's place, U its tensor of mean square displacements, and f its scattering strength. For X-rays f starts at the atomic number and falls with sin θ/λ, and for neutrons it's a fixed length, which doesn't grow with the atomic number. Both come from standard tables for neutral, natural atoms. The wavelength is set to λ = 1.5406 Å (copper Kα₁) throughout.

Polymorph F1's values are those of ordering F1-1 (Cm, 24 atoms) alone. It stands for 100% of the weight at 300 K, which is its own and that of any other orderings that weren't calculated and are assigned to it. It is periodic, so disorder among the sites isn't included.

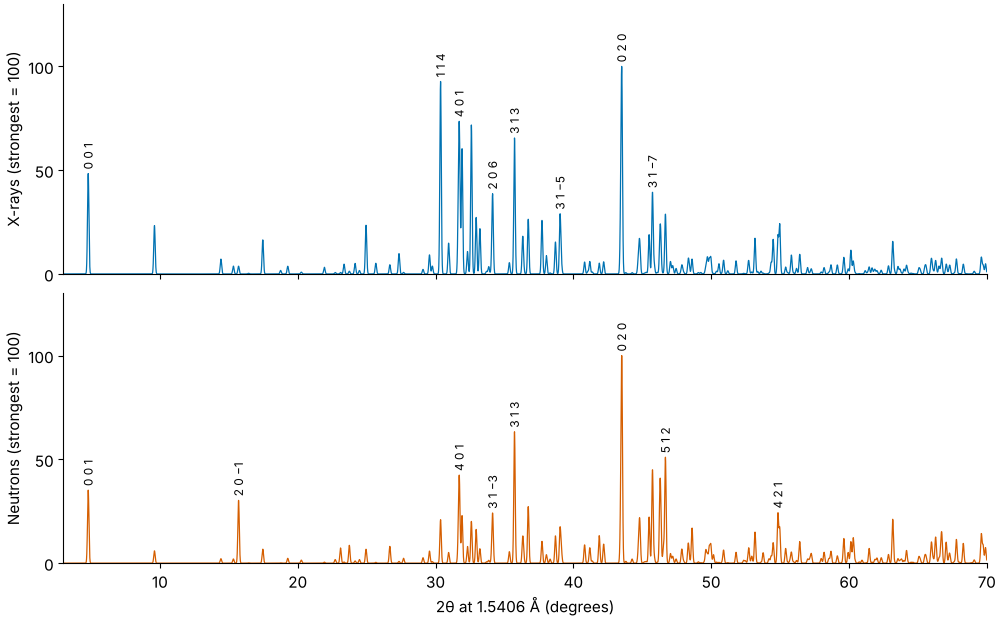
The calculated powder pattern of F1, for X-rays (top) and neutrons (bottom). Lines are given a full width of 0.12°, and some strong peaks are labelled, in the conventional cell of F1, by the reflection that adds the most at their top.

## Polymorph F1

DFT's static cell, in Cm, has a = 11.555, b = 4.132 and c = 18.348 Å, with α = 90.0°, β = 94.6° and γ = 90.0°. The thermal strain comes from the learned potential's phonons in twelve strained cells. To first order it is the elastic compliance times Σ E·γ/V, where E is a mode's energy with its zero-point part, γ its Grüneisen tensor and V the volume. At 300 K that gives 0.25%, 0.59% and 0.61% along a, b and c. The cell then has a = 11.584, b = 4.156 and c = 18.459 Å, with α = 90.0°, β = 94.5° and γ = 90.0°, which is 1.5% larger in volume. The fractional coordinates are left as DFT's.

### Thermal motion

An atom of mass m has U = Σ E·e·e*/(m·ω²), averaged over the mesh's wave vectors and summed over the branches, where E is a mode's energy with its zero-point part and e the atom's part of its eigenvector. These come from the learned potential's harmonic phonons, on a mesh of 16×12×4. A finite mesh misses a little of the longest waves' motion. At 300 K the distinct sites have the following, in Å², with B = 8π²U for the mean.

| Element and Wyckoff letter | x | y | z | Least U | Middle | Greatest | Mean U | B |
| --- | --- | --- | --- | --- | --- | --- | --- | --- |
| Si a | 0.1273 | 0.0000 | 0.6157 | 0.0069 | 0.0071 | 0.0099 | 0.0080 | 0.63 |
| Si a | 0.4178 | 0.5000 | 0.6219 | 0.0064 | 0.0070 | 0.0084 | 0.0073 | 0.57 |
| Si a | 0.0238 | 0.5000 | 0.0422 | 0.0073 | 0.0089 | 0.0093 | 0.0085 | 0.67 |
| Si a | 0.3992 | 0.0000 | 0.5423 | 0.0067 | 0.0069 | 0.0087 | 0.0074 | 0.59 |
| Si a | 0.1082 | 0.5000 | 0.5347 | 0.0064 | 0.0071 | 0.0085 | 0.0073 | 0.58 |
| Cu a | 0.1319 | 0.5000 | 0.4022 | 0.0078 | 0.0081 | 0.0105 | 0.0088 | 0.69 |
| Cu a | 0.4576 | 0.0000 | 0.3053 | 0.0083 | 0.0100 | 0.0146 | 0.0110 | 0.87 |
| Cu a | 0.3175 | 0.5000 | 0.4957 | 0.0077 | 0.0078 | 0.0118 | 0.0091 | 0.72 |
| Cu a | 0.3548 | 0.0000 | 0.9644 | 0.0096 | 0.0101 | 0.0128 | 0.0109 | 0.86 |
| Cu a | 0.4385 | 0.5000 | 0.0713 | 0.0109 | 0.0113 | 0.0130 | 0.0117 | 0.93 |
| Cu a | 0.0037 | 0.5000 | 0.1659 | 0.0074 | 0.0090 | 0.0098 | 0.0087 | 0.69 |
| Cu a | 0.2079 | 0.5000 | 0.6607 | 0.0078 | 0.0080 | 0.0120 | 0.0093 | 0.73 |
| Cu a | 0.3387 | 0.0000 | 0.6710 | 0.0066 | 0.0090 | 0.0110 | 0.0089 | 0.70 |
| Cu a | 0.1871 | 0.0000 | 0.4854 | 0.0068 | 0.0088 | 0.0099 | 0.0085 | 0.67 |
| Cu a | 0.3950 | 0.5000 | 0.7516 | 0.0071 | 0.0073 | 0.0123 | 0.0089 | 0.70 |
| Ga a | 0.1566 | 0.5000 | 0.2608 | 0.0075 | 0.0099 | 0.0154 | 0.0109 | 0.86 |
| Sb a | 0.0544 | 0.5000 | 0.7625 | 0.0071 | 0.0098 | 0.0112 | 0.0094 | 0.74 |
| Sb a | 0.2484 | 0.0000 | 0.3436 | 0.0060 | 0.0084 | 0.0139 | 0.0094 | 0.74 |
| Sb a | 0.4004 | 0.5000 | 0.2139 | 0.0061 | 0.0083 | 0.0097 | 0.0081 | 0.64 |
| Sb a | 0.3081 | 0.0000 | 0.8222 | 0.0074 | 0.0107 | 0.0111 | 0.0097 | 0.77 |
| Sb a | 0.4768 | 0.5000 | 0.4002 | 0.0074 | 0.0101 | 0.0104 | 0.0093 | 0.73 |
| Sb a | 0.2317 | 0.5000 | 0.9905 | 0.0066 | 0.0068 | 0.0103 | 0.0079 | 0.63 |
| La a | 0.0405 | 0.0000 | 0.9047 | 0.0057 | 0.0059 | 0.0090 | 0.0069 | 0.54 |
| La a | 0.2055 | 0.0000 | 0.1313 | 0.0058 | 0.0073 | 0.0104 | 0.0078 | 0.62 |

| T (K) | Mean U of Si | Mean U of Cu | Mean U of Ga | Mean U of Sb | Mean U of La |
| --- | --- | --- | --- | --- | --- |
| 0 | 0.0027 | 0.0022 | 0.0021 | 0.0015 | 0.0013 |
| 100 | 0.0036 | 0.0037 | 0.0041 | 0.0033 | 0.0027 |
| 200 | 0.0055 | 0.0066 | 0.0075 | 0.0061 | 0.0050 |
| 300 | 0.0077 | 0.0096 | 0.0109 | 0.0090 | 0.0074 |
| 400 | 0.0100 | 0.0126 | 0.0145 | 0.0119 | 0.0097 |
| 600 | 0.0147 | 0.0188 | 0.0216 | 0.0178 | 0.0146 |
| 900 | 0.0218 | 0.0282 | 0.0323 | 0.0266 | 0.0218 |

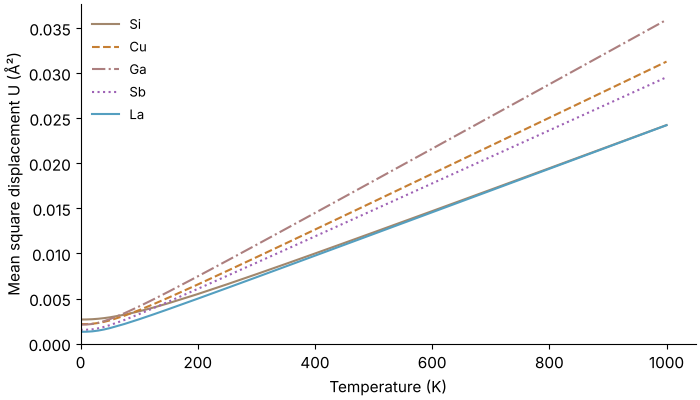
The harmonic mean square displacement along one direction in F1, averaged over directions and over each element's atoms. What remains at 0 K is zero-point motion.

### The strongest X-ray line, worked through

For 1 1 4, d = 2.9413 Å, so 2θ = 30.36° and sin θ/λ = 0.1700 per Å. Each element's sum is over its atoms in the calculated cell of 24, and holds their phases and thermal factors.

| Element | f (electrons) | Sum, real part | Imaginary part |
| --- | --- | --- | --- |
| Si | 10.29 | −2.902 | −2.284 |
| Cu | 24.63 | 2.690 | 3.001 |
| Ga | 26.01 | −0.302 | −0.926 |
| Sb | 42.79 | −3.442 | −4.194 |
| La | 47.19 | −0.650 | −1.808 |

Adding f times each sum gives |F| = 281.4 electrons. The line's strength is |F|² times the number of equivalent reflections, 4, times the Lorentz and polarisation factor (1 + cos²2θ)/(sin²θ·cos θ) = 26.4. Neutrons have the same form without the factor 1 + cos²2θ.

### Lines

From 2θ = 3.1° to 70°, 190 distinct reflections reach 1% of the strongest for X-rays or for neutrons. These are the 150 strongest. Reflections that overlap are listed apart.

| h k l | d (Å) | 2θ (°) | Equivalents | X-ray F (electrons) | X-ray strength (strongest = 100) | Neutron F (fm) | Neutron strength (strongest = 100) |
| --- | --- | --- | --- | --- | --- | --- | --- |
| 0 0 1 | 18.4022 | 4.80 | 2 | 43.7 | 52.2 | 10.8 | 38.1 |
| 0 0 2 | 9.2011 | 9.60 | 2 | 60.9 | 25.1 | 8.8 | 6.4 |
| 0 0 3 | 6.1341 | 14.43 | 2 | 50.9 | 7.7 | 7.9 | 2.3 |
| 2 0 0 | 5.7743 | 15.33 | 2 | 39.4 | 4.1 | 8.2 | 2.2 |
| 2 0 −1 | 5.6372 | 15.71 | 2 | 40.3 | 4.0 | 32.5 | 32.8 |
| 2 0 −2 | 5.0734 | 17.47 | 2 | 93.8 | 17.7 | 17.0 | 7.3 |
| 2 0 2 | 4.7268 | 18.76 | 2 | 32.4 | 1.8 | 2.6 | 0.1 |
| 0 0 4 | 4.6005 | 19.28 | 2 | 49.5 | 4.0 | 11.0 | 2.5 |
| 2 0 3 | 4.0489 | 21.93 | 2 | 52.6 | 3.5 | 5.7 | 0.5 |
| 1 1 0 | 3.9106 | 22.72 | 4 | 18.0 | 0.8 | 7.8 | 1.9 |
| 1 1 −1 | 3.8460 | 23.11 | 4 | 18.6 | 0.8 | 16.5 | 7.9 |
| 1 1 1 | 3.8047 | 23.36 | 4 | 48.1 | 5.1 | 4.5 | 0.6 |
| 2 0 −4 | 3.7442 | 23.74 | 2 | 36.6 | 1.4 | 25.9 | 9.3 |
| 0 0 5 | 3.6804 | 24.16 | 2 | 73.2 | 5.5 | 9.3 | 1.1 |
| 1 1 −2 | 3.6340 | 24.48 | 4 | 30.1 | 1.8 | 8.5 | 1.9 |
| 1 1 2 | 3.5651 | 24.96 | 4 | 114.9 | 25.3 | 17.0 | 7.2 |
| 2 0 4 | 3.4680 | 25.67 | 2 | 78.5 | 5.6 | 6.0 | 0.4 |
| 1 1 −3 | 3.3379 | 26.68 | 4 | 53.7 | 4.8 | 19.9 | 8.8 |
| 1 1 3 | 3.2585 | 27.35 | 4 | 81.8 | 10.6 | 6.6 | 0.9 |
| 2 0 −5 | 3.2202 | 27.68 | 2 | 32.4 | 0.8 | 15.7 | 2.5 |
| 0 0 6 | 3.0670 | 29.09 | 2 | 58.4 | 2.4 | 17.3 | 2.8 |
| 1 1 −4 | 3.0194 | 29.56 | 4 | 86.1 | 9.9 | 18.6 | 6.3 |
| 2 0 5 | 2.9988 | 29.77 | 2 | 78.6 | 4.1 | 9.3 | 0.8 |
| 1 1 4 | 2.9413 | 30.36 | 4 | 281.4 | 100.0 | 36.1 | 22.6 |
| 4 0 −1 | 2.8871 | 30.95 | 2 | 137.8 | 11.5 | 13.4 | 1.5 |
| 4 0 0 | 2.8871 | 30.95 | 2 | 86.1 | 4.5 | 22.0 | 4.1 |
| 3 1 0 | 2.8242 | 31.66 | 4 | 154.6 | 27.6 | 25.8 | 10.6 |
| 4 0 −2 | 2.8186 | 31.72 | 2 | 93.1 | 5.0 | 23.6 | 4.4 |
| 4 0 1 | 2.8186 | 31.72 | 2 | 276.9 | 44.1 | 61.2 | 29.9 |
| 3 1 −1 | 2.8159 | 31.75 | 4 | 135.9 | 21.2 | 22.6 | 8.1 |
| 2 0 −6 | 2.8012 | 31.92 | 2 | 338.7 | 65.0 | 56.0 | 24.8 |
| 3 1 1 | 2.7677 | 32.32 | 4 | 102.7 | 11.6 | 23.7 | 8.7 |
| 3 1 −2 | 2.7446 | 32.60 | 4 | 267.2 | 77.4 | 37.8 | 21.7 |
| 1 1 −5 | 2.7164 | 32.95 | 4 | 166.6 | 29.4 | 34.4 | 17.6 |
| 4 0 −3 | 2.6950 | 33.22 | 2 | 131.1 | 8.9 | 24.0 | 4.2 |
| 4 0 2 | 2.6950 | 33.22 | 2 | 167.5 | 14.6 | 21.2 | 3.3 |
| 1 1 5 | 2.6453 | 33.86 | 4 | 61.7 | 3.8 | 10.2 | 1.5 |
| 0 0 7 | 2.6289 | 34.08 | 2 | 87.5 | 3.8 | 21.8 | 3.3 |
| 2 0 6 | 2.6247 | 34.13 | 2 | 207.7 | 21.2 | 41.0 | 11.7 |
| 3 1 −3 | 2.6234 | 34.15 | 4 | 140.6 | 19.4 | 30.9 | 13.3 |
| 4 0 −4 | 2.5367 | 35.36 | 2 | 88.9 | 3.6 | 29.3 | 5.6 |
| 4 0 3 | 2.5367 | 35.36 | 2 | 70.8 | 2.3 | 7.6 | 0.4 |
| 3 1 3 | 2.5110 | 35.73 | 4 | 282.2 | 70.7 | 73.1 | 68.5 |
| 3 1 −4 | 2.4711 | 36.33 | 4 | 147.4 | 18.6 | 32.2 | 12.9 |
| 2 0 −7 | 2.4667 | 36.39 | 2 | 73.0 | 2.3 | 21.7 | 2.9 |
| 1 1 −6 | 2.4451 | 36.73 | 4 | 184.4 | 28.4 | 49.2 | 29.5 |
| 1 1 6 | 2.3828 | 37.72 | 4 | 188.0 | 27.8 | 31.3 | 11.4 |
| 4 0 −5 | 2.3634 | 38.04 | 2 | 85.1 | 2.8 | 21.5 | 2.6 |
| 4 0 4 | 2.3634 | 38.04 | 2 | 131.7 | 6.7 | 17.6 | 1.8 |
| 3 1 4 | 2.3474 | 38.31 | 4 | 26.0 | 0.5 | 13.6 | 2.1 |
| 2 0 7 | 2.3248 | 38.70 | 2 | 211.1 | 16.6 | 50.7 | 14.2 |
| 3 1 −5 | 2.3056 | 39.04 | 4 | 203.6 | 30.3 | 40.3 | 17.7 |
| 0 0 8 | 2.3003 | 39.13 | 2 | 118.4 | 5.1 | 33.5 | 6.1 |
| 1 1 −7 | 2.2091 | 40.82 | 4 | 96.8 | 6.2 | 30.7 | 9.5 |
| 4 0 −6 | 2.1897 | 41.19 | 2 | 121.5 | 4.8 | 40.2 | 8.0 |
| 1 1 7 | 2.1554 | 41.88 | 4 | 94.7 | 5.6 | 38.6 | 14.3 |
| 3 1 −6 | 2.1398 | 42.20 | 4 | 101.4 | 6.3 | 32.3 | 9.9 |
| 2 0 8 | 2.0815 | 43.44 | 2 | 315.8 | 28.7 | 71.3 | 22.9 |
| 0 2 0 | 2.0781 | 43.52 | 2 | 582.8 | 97.3 | 149.1 | 100.0 |
| 0 0 9 | 2.0447 | 44.26 | 2 | 49.7 | 0.7 | 22.1 | 2.1 |
| 4 0 −7 | 2.0245 | 44.73 | 2 | 145.9 | 5.7 | 35.3 | 5.3 |
| 5 1 −1 | 2.0219 | 44.79 | 4 | 113.7 | 6.9 | 32.2 | 8.8 |
| 3 1 6 | 2.0204 | 44.82 | 4 | 129.4 | 9.0 | 39.1 | 13.0 |
| 5 1 1 | 1.9921 | 45.50 | 4 | 198.5 | 20.4 | 53.7 | 24.0 |
| 3 1 −7 | 1.9820 | 45.74 | 4 | 287.2 | 42.2 | 76.7 | 48.5 |
| 2 0 −9 | 1.9768 | 45.87 | 2 | 134.4 | 4.6 | 27.2 | 3.0 |
| 1 1 8 | 1.9601 | 46.28 | 4 | 169.8 | 14.4 | 61.6 | 30.7 |
| 5 1 −3 | 1.9580 | 46.33 | 4 | 174.6 | 15.2 | 48.9 | 19.3 |
| 2 2 −1 | 1.9498 | 46.54 | 4 | 28.8 | 0.4 | 31.1 | 7.7 |
| 5 1 2 | 1.9443 | 46.68 | 4 | 252.0 | 31.0 | 83.1 | 55.0 |
| 6 0 −1 | 1.9300 | 47.04 | 2 | 163.7 | 6.4 | 35.6 | 5.0 |
| 6 0 0 | 1.9248 | 47.18 | 2 | 92.9 | 2.1 | 21.2 | 1.8 |
| 2 2 −2 | 1.9230 | 47.23 | 4 | 74.8 | 2.7 | 16.8 | 2.2 |
| 6 0 −2 | 1.9143 | 47.46 | 2 | 109.9 | 2.8 | 23.7 | 2.2 |
| 6 0 1 | 1.8990 | 47.86 | 2 | 121.8 | 3.4 | 40.5 | 6.3 |
| 2 0 9 | 1.8815 | 48.33 | 2 | 166.9 | 6.3 | 50.0 | 9.4 |
| 6 0 −3 | 1.8791 | 48.40 | 2 | 100.6 | 2.3 | 15.6 | 0.9 |
| 4 0 −8 | 1.8721 | 48.59 | 2 | 99.1 | 2.2 | 20.2 | 1.5 |
| 3 1 7 | 1.8713 | 48.62 | 4 | 112.9 | 5.7 | 46.2 | 15.9 |
| 3 1 −8 | 1.8360 | 49.61 | 4 | 91.4 | 3.6 | 30.6 | 6.7 |
| 1 1 −9 | 1.8321 | 49.73 | 4 | 141.5 | 8.5 | 25.0 | 4.5 |
| 6 0 −4 | 1.8274 | 49.86 | 2 | 185.9 | 7.3 | 47.9 | 8.2 |
| 5 1 −5 | 1.8236 | 49.97 | 4 | 140.5 | 8.3 | 36.3 | 9.3 |
| 2 2 −4 | 1.8170 | 50.17 | 4 | 27.5 | 0.3 | 25.0 | 4.4 |
| 5 1 4 | 1.8038 | 50.56 | 4 | 114.2 | 5.3 | 7.8 | 0.4 |
| 1 1 9 | 1.7925 | 50.90 | 4 | 132.0 | 7.0 | 31.0 | 6.6 |
| 6 0 −5 | 1.7634 | 51.80 | 2 | 188.0 | 6.8 | 41.1 | 5.7 |
| 3 1 8 | 1.7353 | 52.71 | 4 | 120.7 | 5.4 | 27.8 | 5.0 |
| 4 0 −9 | 1.7340 | 52.75 | 2 | 105.4 | 2.1 | 30.2 | 3.0 |
| 6 0 4 | 1.7280 | 52.95 | 2 | 74.5 | 1.0 | 33.6 | 3.6 |
| 5 1 5 | 1.7210 | 53.18 | 4 | 221.7 | 17.9 | 47.6 | 14.5 |
| 3 1 −9 | 1.7034 | 53.77 | 4 | 35.3 | 0.4 | 29.4 | 5.4 |
| 6 0 −6 | 1.6911 | 54.19 | 2 | 53.1 | 0.5 | 26.9 | 2.2 |
| 4 2 −1 | 1.6866 | 54.35 | 4 | 110.0 | 4.2 | 12.5 | 1.0 |
| 4 2 0 | 1.6866 | 54.35 | 4 | 69.4 | 1.7 | 21.0 | 2.7 |
| 1 1 −10 | 1.6824 | 54.50 | 4 | 228.2 | 17.9 | 41.6 | 10.6 |
| 4 2 −2 | 1.6726 | 54.84 | 4 | 74.7 | 1.9 | 22.7 | 3.2 |
| 4 2 1 | 1.6726 | 54.84 | 4 | 221.7 | 16.7 | 58.8 | 21.1 |
| 2 2 −6 | 1.6690 | 54.97 | 4 | 274.2 | 25.4 | 54.2 | 17.9 |
| 5 1 −7 | 1.6570 | 55.40 | 4 | 103.9 | 3.6 | 35.7 | 7.7 |
| 4 2 −3 | 1.6457 | 55.82 | 4 | 104.2 | 3.5 | 22.7 | 3.1 |
| 4 2 2 | 1.6456 | 55.82 | 4 | 138.0 | 6.2 | 20.6 | 2.5 |
| 5 1 6 | 1.6356 | 56.19 | 4 | 94.9 | 2.9 | 15.5 | 1.4 |
| 0 2 7 | 1.6302 | 56.39 | 4 | 70.2 | 1.6 | 21.2 | 2.6 |
| 2 2 6 | 1.6292 | 56.43 | 4 | 167.9 | 9.0 | 39.7 | 9.2 |
| 6 0 −7 | 1.6146 | 56.99 | 2 | 146.5 | 3.3 | 24.8 | 1.8 |
| 4 2 −4 | 1.6075 | 57.26 | 4 | 70.5 | 1.5 | 27.9 | 4.4 |
| 2 2 −7 | 1.5893 | 57.98 | 4 | 58.2 | 1.0 | 20.8 | 2.4 |
| 3 1 −10 | 1.5841 | 58.19 | 4 | 105.7 | 3.3 | 32.0 | 5.7 |
| 6 0 6 | 1.5756 | 58.54 | 2 | 74.4 | 0.8 | 27.8 | 2.1 |
| 5 1 −8 | 1.5717 | 58.69 | 4 | 127.2 | 4.7 | 33.4 | 6.1 |
| 4 2 −5 | 1.5606 | 59.15 | 4 | 67.6 | 1.3 | 20.3 | 2.2 |
| 4 2 4 | 1.5606 | 59.15 | 4 | 108.4 | 3.4 | 17.0 | 1.6 |
| 2 2 7 | 1.5493 | 59.63 | 4 | 173.0 | 8.4 | 48.6 | 12.6 |
| 0 2 8 | 1.5420 | 59.94 | 4 | 97.9 | 2.7 | 32.4 | 5.6 |
| 7 1 −1 | 1.5374 | 60.14 | 4 | 211.5 | 12.3 | 46.0 | 11.2 |
| 0 0 12 | 1.5335 | 60.31 | 2 | 181.6 | 4.5 | 47.4 | 5.9 |
| 7 1 0 | 1.5334 | 60.31 | 4 | 89.3 | 2.2 | 37.1 | 7.2 |
| 4 2 −6 | 1.5073 | 61.46 | 4 | 98.9 | 2.6 | 38.6 | 7.6 |
| 3 1 10 | 1.5027 | 61.67 | 4 | 109.9 | 3.1 | 9.8 | 0.5 |
| 6 0 7 | 1.4980 | 61.89 | 2 | 116.9 | 1.8 | 27.2 | 1.9 |
| 7 1 2 | 1.4950 | 62.03 | 4 | 80.9 | 1.7 | 22.9 | 2.7 |
| 5 1 −9 | 1.4886 | 62.33 | 4 | 83.8 | 1.8 | 19.7 | 2.0 |
| 3 1 −11 | 1.4771 | 62.86 | 4 | 130.0 | 4.2 | 30.3 | 4.5 |
| 2 2 8 | 1.4706 | 63.17 | 4 | 260.8 | 16.8 | 68.2 | 22.8 |
| 7 1 3 | 1.4627 | 63.55 | 4 | 126.0 | 3.9 | 21.9 | 2.3 |
| 6 0 −9 | 1.4598 | 63.70 | 2 | 143.0 | 2.5 | 22.7 | 1.2 |
| 0 2 9 | 1.4575 | 63.81 | 4 | 41.3 | 0.4 | 20.9 | 2.1 |
| 7 1 −5 | 1.4536 | 64.00 | 4 | 93.4 | 2.1 | 11.0 | 0.6 |
| 4 2 −7 | 1.4501 | 64.17 | 4 | 121.9 | 3.5 | 33.8 | 5.5 |
| 2 2 −9 | 1.4323 | 65.07 | 4 | 110.4 | 2.8 | 25.8 | 3.1 |
| 7 1 4 | 1.4239 | 65.50 | 4 | 117.2 | 3.1 | 26.7 | 3.3 |
| 6 0 8 | 1.4223 | 65.59 | 2 | 180.1 | 3.7 | 37.0 | 3.2 |
| 1 1 12 | 1.4149 | 65.97 | 4 | 124.5 | 3.5 | 35.2 | 5.7 |
| 6 2 −1 | 1.4142 | 66.01 | 4 | 136.5 | 4.2 | 34.2 | 5.4 |
| 6 2 0 | 1.4121 | 66.12 | 4 | 80.5 | 1.4 | 20.7 | 2.0 |
| 5 1 −10 | 1.4090 | 66.28 | 4 | 126.5 | 3.6 | 45.9 | 9.6 |
| 6 2 −2 | 1.4080 | 66.34 | 4 | 90.9 | 1.8 | 22.8 | 2.4 |
| 3 1 11 | 1.4043 | 66.53 | 4 | 135.3 | 4.0 | 24.3 | 2.7 |
| 6 2 1 | 1.4018 | 66.67 | 4 | 101.6 | 2.3 | 38.7 | 6.8 |
| 4 0 −12 | 1.4006 | 66.73 | 2 | 174.3 | 3.3 | 42.0 | 4.0 |
| 2 0 −13 | 1.4005 | 66.74 | 2 | 180.8 | 3.6 | 62.0 | 8.7 |
| 2 2 9 | 1.3948 | 67.05 | 4 | 137.9 | 4.1 | 47.9 | 10.3 |
| 5 1 9 | 1.3897 | 67.32 | 4 | 132.2 | 3.8 | 27.6 | 3.4 |
| 8 0 −5 | 1.3812 | 67.79 | 2 | 154.6 | 2.5 | 60.5 | 8.1 |
| 8 0 3 | 1.3812 | 67.79 | 2 | 196.9 | 4.1 | 39.7 | 3.5 |
| 6 2 −4 | 1.3723 | 68.30 | 4 | 154.5 | 5.0 | 46.2 | 9.4 |
| 6 0 9 | 1.3496 | 69.60 | 2 | 286.4 | 8.2 | 82.6 | 14.6 |
| 8 0 −6 | 1.3475 | 69.73 | 2 | 206.9 | 4.3 | 62.0 | 8.2 |
| 6 2 −5 | 1.3445 | 69.91 | 4 | 160.0 | 5.1 | 39.9 | 6.8 |

## Limits

Texture, absorption, anomalous scattering and diffuse scattering are left out. Each ordering is periodic, so lines that come only from its order would be weaker, broader or absent in a disordered sample.
